# The electronic structure of K5Mn5Se3Br9, state by state (part 2 of 2)

The nominal charges in K5Mn5Se3Br9 are K +1, Mn +2, Se -2 and Br -1. A search with a learned interatomic potential found its low states, of which a few were chosen to stand for the rest. The states were relaxed in DFT (VASP 6.6.1, r²SCAN+rVV10, PAW, a cutoff of 600 eV, no spin-orbit coupling and no U), keeping their symmetry. They were picked by the potential's energies, as the lowest states of the close polymorphs and of some unlike ones, with samples of the orderings, so some low states are left out. The relaxations used a coarser k-mesh than the final energies and bands. Spins started parallel, so other magnetic orders weren't tried here. A structure is given by its space group, its conventional cell in Å and degrees, and one atom of each site, with its Wyckoff position and fractional coordinates. Wave vectors and meshes refer to the primitive cell that was calculated, which isn't always the one printed. An atom's neighbours are those within 1.2 times the distance of its nearest, with each distance scaled by the two atoms' covalent radii, and any within the sum of those radii.

F2-6, an ordering of polymorph F2, has 44 atoms in the cell that was calculated.
Relaxed:
P1; a 8.307, b 11.213, c 15.364, α 75.9, β 74.5, γ 79.3
K 0.800 0.317 0.652
K 0.240 0.996 0.929
K 0.984 0.035 0.411
K 0.668 0.690 0.222
K 0.418 0.703 0.720
K 0.293 0.317 0.652
K 0.739 0.998 0.929
K 0.488 0.032 0.412
K 0.169 0.692 0.218
K 0.920 0.698 0.717
Mn 0.008 0.339 0.181
Mn 0.806 0.686 0.480
Mn 0.681 0.349 0.362
Mn 0.397 0.369 0.928
Mn 0.549 0.658 0.988
Mn 0.526 0.335 0.184
Mn 0.275 0.686 0.479
Mn 0.147 0.406 0.402
Mn 0.897 0.368 0.929
Mn 0.048 0.659 0.988
Se 0.930 0.472 0.306
Se 0.807 0.526 0.039
Se 0.051 0.545 0.530
Se 0.771 0.201 0.250
Se 0.427 0.473 0.306
Se 0.306 0.528 0.037
Br 0.545 0.562 0.532
Br 0.492 0.204 0.819
Br 0.827 0.835 0.330
Br 0.582 0.822 0.838
Br 0.274 0.200 0.244
Br 0.674 0.486 0.816
Br 0.953 0.838 0.077
Br 0.638 0.208 0.521
Br 0.130 0.242 0.028
Br 0.703 0.853 0.574
Br 0.992 0.203 0.821
Br 0.327 0.837 0.330
Br 0.078 0.823 0.837
Br 0.175 0.487 0.816
Br 0.457 0.838 0.077
Br 0.144 0.200 0.515
Br 0.627 0.243 0.029
Br 0.201 0.852 0.574
K has 7 or 8 Se/Br at 3.14–3.60 Å; Mn has 4 or 6 Se/Br at 2.47–2.83 Å.
By those neighbours, the K polyhedra share corners, edges and faces with one another and form a three-dimensional network; the Mn polyhedra share corners and edges with one another and form chains. All the bonds between cations and anions together form a three-dimensional network.
Volume 30.14 Å³/atom. Energy +12.0 meV/atom above DFT's lowest, where the learned potential had +10.6 above its own lowest of these.
On the final k-mesh, 3×2×2, the largest force is 0.015 eV/Å.
The gap is 1.77 eV, and the smallest direct one 2.03 eV.
The valence top lies at k = (0.333, 0.000, 0.500) in the calculated cell's axes in the up spin, and is 52% Se p, 39% Mn d and 5% Br p. Its inverse masses along x, y and z are 0.20, 0.54 and 0.02 per electron mass.
The conduction bottom lies at k = (0.000, 0.000, 0.000) in the calculated cell's axes in the down spin, and is 93% Mn d. Its inverse masses along x, y and z are 1.07, 0.02 and 0.08 per electron mass.
The net moment's size is 50.00 μB for the 44 atoms, with Mn 4.27 to 4.38, Se 0.06 to 0.11 and Br 0.02 to 0.07 in the atoms' spheres.
The relaxation and the bands in r²SCAN+rVV10 took 17159 s on 16 CPU cores (Intel(R) Xeon(R) Processor).

F3-1, one ordering of polymorph F3, has 44 atoms in the cell that was calculated.
Its relaxation, from the learned potential's structure, with the volume in Å³/atom, the pressure in GPa, the largest force in eV/Å and the energy in meV/atom above the last step's:
29.036 +0.10 0.119 +2.33
29.621 -0.34 0.115 +3.19
28.907 +0.11 0.025 +1.51
28.791 +0.06 0.050 +1.01
28.668 +0.05 0.087 +0.59
28.609 +0.01 0.113 +0.37
28.691 -0.04 0.070 +0.13
28.680 -0.01 0.019 0.00
Relaxed:
P1; a 8.288, b 12.397, c 13.556, α 72.7, β 72.2, γ 80.3
K 0.344 0.009 0.302
K 0.867 0.595 0.462
K 0.793 0.379 0.722
K 0.048 0.965 0.915
K 0.995 0.355 0.322
K 0.851 0.991 0.294
K 0.465 0.772 0.174
K 0.298 0.391 0.699
K 0.549 0.983 0.898
K 0.489 0.372 0.330
Mn 0.683 0.663 0.793
Mn 0.174 0.100 0.593
Mn 0.005 0.808 0.584
Mn 0.166 0.261 0.029
Mn 0.335 0.549 0.044
Mn 0.192 0.655 0.781
Mn 0.675 0.101 0.592
Mn 0.499 0.806 0.584
Mn 0.667 0.259 0.030
Mn 0.839 0.552 0.043
Se 0.992 0.601 0.693
Se 0.698 0.878 0.656
Se 0.641 0.484 0.971
Se 0.507 0.600 0.693
Se 0.196 0.875 0.665
Se 0.141 0.488 0.964
Br 0.997 0.094 0.449
Br 0.201 0.029 0.094
Br 0.858 0.111 0.727
Br 0.225 0.569 0.234
Br 0.343 0.269 0.173
Br 0.747 0.569 0.234
Br 0.114 0.796 0.389
Br 0.988 0.246 0.900
Br 0.141 0.331 0.526
Br 0.498 0.102 0.447
Br 0.684 0.030 0.093
Br 0.352 0.116 0.724
Br 0.821 0.762 0.938
Br 0.842 0.261 0.175
Br 0.354 0.760 0.938
Br 0.592 0.797 0.388
Br 0.482 0.253 0.897
Br 0.659 0.331 0.528
K has 7 or 8 Se/Br at 3.16–3.90 Å; Mn has 4 to 6 Se/Br at 2.50–3.13 Å (uncounted ones from 3.16).
By those neighbours, the K polyhedra share corners, edges and faces with one another and form a three-dimensional network; the Mn polyhedra share corners and edges with one another and form chains. All the bonds between cations and anions together form a three-dimensional network.

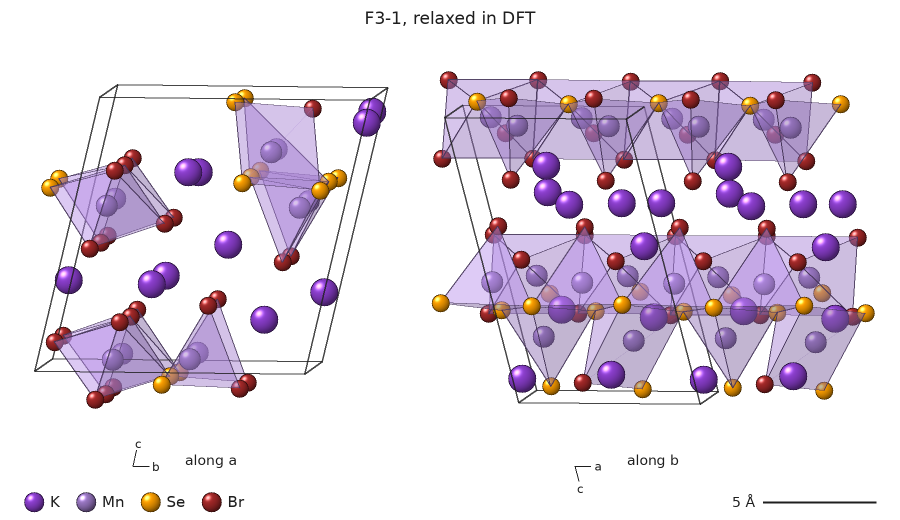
F3-1, relaxed in DFT, seen along a (left) and along b (right), with its conventional cell outlined. Polyhedra are drawn round Mn, and the bonds of K are left out.

Volume 28.68 Å³/atom. Energy +1.3 meV/atom above DFT's lowest, where the learned potential had +1.0 above its own lowest of these.
On the final k-mesh, 3×2×2, the largest force is 0.025 eV/Å.
The gap is 1.39 eV, and the smallest direct one 1.82 eV.
The valence top lies at k = (0.000, 0.500, 0.500) in the calculated cell's axes in the up spin, and is 56% Se p and 39% Mn d. Its inverse masses along x, y and z are 2.61, 0.00 and 0.01 per electron mass.
The conduction bottom lies at k = (0.000, 0.500, 0.000) in the calculated cell's axes in the down spin, and is 93% Mn d and 3% Br d. Its inverse masses along x, y and z are 1.50, 0.04 and 0.29 per electron mass.
The net moment's size is 50.00 μB for the 44 atoms, with Mn 4.28 to 4.38, Se 0.06 to 0.09 and Br 0.02 to 0.07 in the atoms' spheres.
The relaxation and the bands in r²SCAN+rVV10 took 20133 s on 16 CPU cores (AMD EPYC).
The density of states per eV and atom, smeared by 0.1 eV, against the energy in eV from the valence top. An orbital's share counts only what lies in the atoms' spheres. Energies with no states are left out. Columns: total, K s, K d, Mn d, Se p, Br p, up, down.
-6.0: 0.02 0.00 0.00 0.00 0.00 0.01 0.02 0.00
-5.8: 0.12 0.00 0.00 0.01 0.00 0.04 0.12 0.00
-5.6: 0.24 0.00 0.00 0.02 0.01 0.08 0.23 0.01
-5.4: 0.32 0.00 0.00 0.03 0.02 0.10 0.21 0.11
-5.2: 0.66 0.00 0.00 0.12 0.03 0.20 0.45 0.21
-5.0: 0.82 0.00 0.00 0.18 0.03 0.25 0.63 0.19
-4.8: 1.04 0.01 0.00 0.23 0.04 0.33 0.76 0.28
-4.6: 1.18 0.01 0.00 0.25 0.04 0.38 0.77 0.41
-4.4: 1.17 0.01 0.00 0.25 0.05 0.37 0.68 0.49
-4.2: 1.24 0.01 0.00 0.32 0.07 0.35 0.75 0.49
-4.0: 1.32 0.01 0.00 0.35 0.06 0.40 0.76 0.57
-3.8: 1.31 0.01 0.00 0.41 0.05 0.38 0.79 0.52
-3.6: 1.43 0.01 0.00 0.38 0.05 0.48 0.77 0.67
-3.4: 1.49 0.01 0.00 0.41 0.06 0.51 0.83 0.67
-3.2: 1.59 0.01 0.01 0.44 0.05 0.56 0.95 0.64
-3.0: 1.45 0.00 0.01 0.30 0.05 0.59 0.83 0.62
-2.8: 1.43 0.00 0.01 0.27 0.08 0.58 0.77 0.65
-2.6: 1.01 0.00 0.00 0.21 0.09 0.37 0.58 0.43
-2.4: 0.73 0.00 0.00 0.17 0.11 0.20 0.39 0.34
-2.2: 0.63 0.00 0.00 0.18 0.09 0.14 0.40 0.23
-2.0: 0.72 0.00 0.00 0.16 0.16 0.14 0.34 0.38
-1.8: 0.57 0.00 0.00 0.14 0.12 0.10 0.31 0.25
-1.6: 0.20 0.00 0.00 0.06 0.04 0.03 0.17 0.03
-1.4: 0.19 0.00 0.00 0.06 0.04 0.02 0.19 0.00
-1.2: 0.27 0.00 0.00 0.08 0.06 0.03 0.27 0.00
-1.0: 0.23 0.00 0.00 0.07 0.06 0.02 0.23 0.00
-0.8: 0.21 0.00 0.00 0.06 0.06 0.01 0.21 0.00
-0.6: 0.21 0.00 0.00 0.06 0.07 0.01 0.21 0.00
-0.4: 0.17 0.00 0.00 0.05 0.05 0.01 0.17 0.00
-0.2: 0.03 0.00 0.00 0.01 0.01 0.00 0.03 0.00
0.0: 0.03 0.00 0.00 0.01 0.01 0.00 0.03 0.00
1.4: 0.05 0.00 0.00 0.03 0.00 0.00 0.00 0.05
1.6: 0.31 0.00 0.00 0.21 0.00 0.00 0.00 0.31
1.8: 0.71 0.00 0.00 0.51 0.00 0.01 0.01 0.71
2.0: 0.87 0.00 0.00 0.64 0.00 0.01 0.00 0.87
2.2: 0.66 0.00 0.00 0.49 0.00 0.01 0.01 0.66
2.4: 0.77 0.00 0.00 0.56 0.00 0.02 0.03 0.75
2.6: 0.78 0.01 0.00 0.55 0.01 0.03 0.05 0.73
2.8: 0.58 0.01 0.00 0.37 0.01 0.02 0.08 0.50
3.0: 0.51 0.01 0.00 0.29 0.01 0.02 0.11 0.40
3.2: 0.51 0.01 0.00 0.29 0.02 0.02 0.10 0.41
3.4: 0.39 0.01 0.00 0.16 0.02 0.02 0.14 0.25
3.6: 0.27 0.01 0.00 0.06 0.01 0.01 0.14 0.13
3.8: 0.22 0.01 0.01 0.02 0.01 0.01 0.17 0.05
4.0: 0.35 0.02 0.01 0.01 0.01 0.02 0.27 0.08
4.2: 0.41 0.03 0.02 0.01 0.01 0.02 0.25 0.17
4.4: 0.55 0.04 0.03 0.02 0.01 0.03 0.33 0.22
4.6: 0.56 0.05 0.04 0.02 0.01 0.03 0.33 0.23
4.8: 0.63 0.06 0.06 0.02 0.01 0.03 0.30 0.33
5.0: 0.68 0.06 0.07 0.03 0.01 0.03 0.27 0.41
5.2: 0.70 0.05 0.08 0.03 0.01 0.03 0.31 0.39
5.4: 0.78 0.05 0.10 0.03 0.01 0.03 0.39 0.39
5.6: 0.77 0.05 0.11 0.02 0.01 0.03 0.41 0.35
5.8: 0.72 0.05 0.11 0.02 0.01 0.03 0.35 0.37

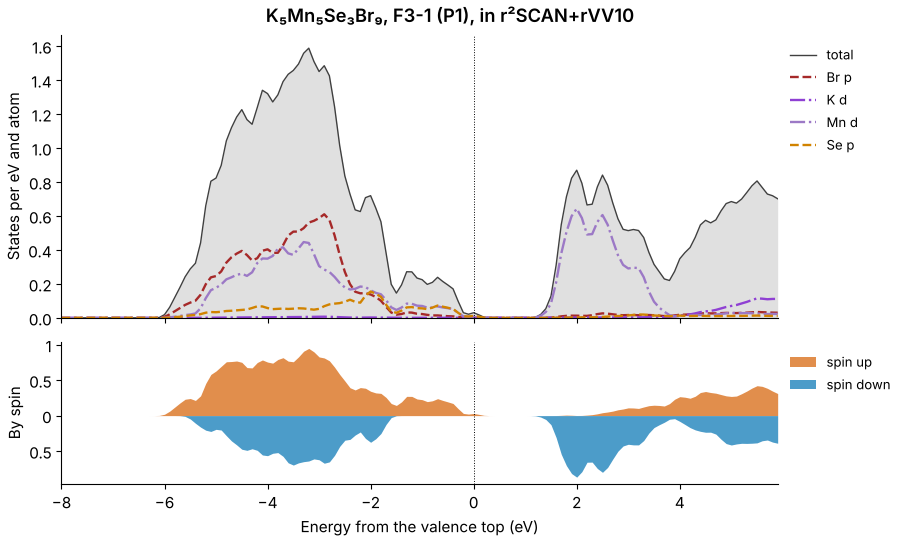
Density of states of F3-1, smeared by 0.1 eV. The gap on the k-mesh is 1.39 eV. The valence top has most weight on Se p, and the conduction bottom on Mn d. No bands along a path were calculated for this cell of 44 atoms.

F3-13, an ordering of polymorph F3, has 44 atoms in the cell that was calculated.
Its relaxation, from the learned potential's structure, with the volume in Å³/atom, the pressure in GPa, the largest force in eV/Å and the energy in meV/atom above the last step's:
28.492 +0.08 0.074 +0.15
29.065 -0.39 0.074 +0.87
28.546 +0.01 0.044 +0.02
28.533 +0.04 0.038 0.00
Relaxed:
P-1; a 8.215, b 12.407, c 13.514, α 73.7, β 72.4, γ 80.4
K 2i 0.176 0.825 0.989
K 2i 0.709 0.410 0.145
K 2i 0.622 0.204 0.419
K 2i 0.885 0.785 0.600
K 2i 0.683 0.808 0.982
Mn 1h 0.500 0.500 0.500
Mn 2i 0.001 0.926 0.279
Mn 2i 0.836 0.624 0.274
Mn 1g 0.000 0.500 0.500
Mn 2i 0.506 0.927 0.277
Mn 2i 0.328 0.644 0.266
Se 2i 0.813 0.431 0.400
Se 2i 0.532 0.705 0.340
Se 2i 0.024 0.703 0.348
Br 2i 0.827 0.919 0.134
Br 2i 0.032 0.842 0.783
Br 2i 0.686 0.935 0.414
Br 2i 0.054 0.387 0.921
Br 2i 0.575 0.387 0.921
Br 2i 0.817 0.058 0.592
Br 2i 0.329 0.923 0.133
Br 2i 0.516 0.843 0.781
Br 2i 0.657 0.577 0.633
K has 7 or 8 Se/Br at 3.15–3.65 Å; Mn has 4 or 6 Se/Br at 2.49–3.01 Å.
By those neighbours, the K polyhedra share corners, edges and faces with one another and form a three-dimensional network; the Mn polyhedra share corners and edges with one another and form chains. All the bonds between cations and anions together form a three-dimensional network.

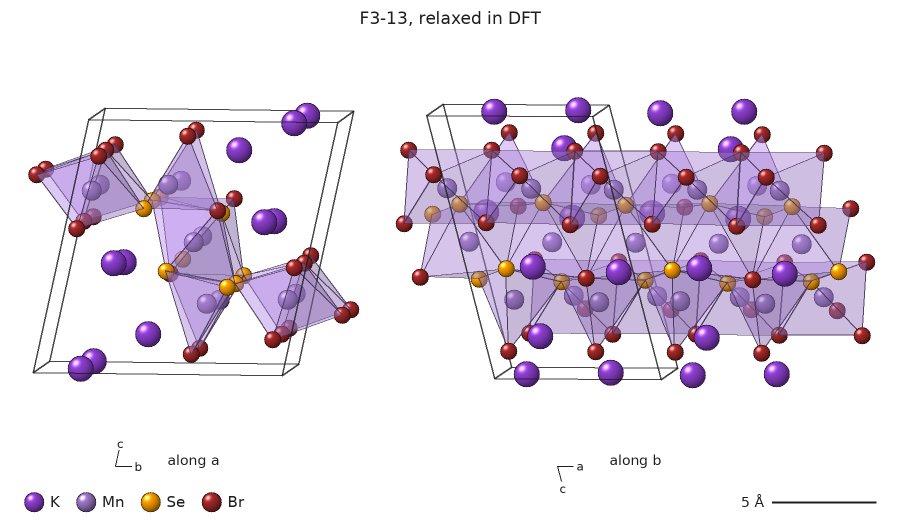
F3-13, relaxed in DFT, seen along a (left) and along b (right), with its conventional cell outlined. Polyhedra are drawn round Mn, and the bonds of K are left out.

Volume 28.53 Å³/atom. Energy +5.0 meV/atom above DFT's lowest, where the learned potential had +5.8 above its own lowest of these.
On the final k-mesh, 3×2×2, the largest force is 0.040 eV/Å.
The gap is 1.57 eV, and the smallest direct one 2.00 eV.
The valence top lies at k = (0.000, 0.000, 0.000) in the calculated cell's axes in the up spin, and is 46% Se p, 42% Mn d and 8% Br p. Its inverse masses along x, y and z are 0.99, 0.04 and 0.07 per electron mass.
The conduction bottom lies at k = (0.000, 0.500, 0.000) in the calculated cell's axes in the down spin, and is 92% Mn d and 3% Br d. Its inverse masses along x, y and z are 1.54, 0.05 and 0.36 per electron mass.
The net moment's size is 50.00 μB for the 44 atoms, with Mn 4.27 to 4.38, Se 0.06 to 0.08 and Br 0.02 to 0.08 in the atoms' spheres.
The relaxation and the bands in r²SCAN+rVV10 took 12987 s on 16 CPU cores (AMD EPYC).
The density of states per eV and atom, smeared by 0.1 eV, against the energy in eV from the valence top. An orbital's share counts only what lies in the atoms' spheres. Energies with no states are left out. Columns: total, K s, K d, Mn d, Se p, Br p, up, down.
-5.8: 0.05 0.00 0.00 0.00 0.00 0.02 0.05 0.00
-5.6: 0.16 0.00 0.00 0.01 0.01 0.05 0.16 0.00
-5.4: 0.28 0.00 0.00 0.02 0.01 0.09 0.25 0.03
-5.2: 0.43 0.00 0.00 0.04 0.02 0.14 0.29 0.15
-5.0: 0.75 0.00 0.00 0.13 0.03 0.24 0.52 0.23
-4.8: 0.91 0.00 0.00 0.19 0.03 0.29 0.68 0.23
-4.6: 1.17 0.01 0.00 0.25 0.05 0.37 0.82 0.35
-4.4: 1.28 0.01 0.00 0.25 0.04 0.43 0.77 0.51
-4.2: 1.22 0.01 0.00 0.28 0.06 0.38 0.69 0.53
-4.0: 1.20 0.01 0.00 0.29 0.05 0.38 0.66 0.53
-3.8: 1.19 0.01 0.00 0.33 0.04 0.38 0.71 0.48
-3.6: 1.26 0.01 0.00 0.40 0.04 0.39 0.75 0.50
-3.4: 1.46 0.01 0.00 0.41 0.05 0.49 0.80 0.66
-3.2: 1.58 0.01 0.00 0.52 0.06 0.49 0.98 0.61
-3.0: 1.58 0.01 0.01 0.38 0.07 0.58 0.87 0.71
-2.8: 1.43 0.00 0.01 0.31 0.06 0.57 0.84 0.60
-2.6: 1.20 0.00 0.01 0.24 0.06 0.48 0.70 0.49
-2.4: 0.83 0.00 0.00 0.15 0.10 0.28 0.43 0.40
-2.2: 0.72 0.00 0.00 0.17 0.11 0.18 0.38 0.35
-2.0: 0.63 0.00 0.00 0.18 0.10 0.13 0.40 0.23
-1.8: 0.48 0.00 0.00 0.12 0.09 0.10 0.27 0.21
-1.6: 0.60 0.00 0.00 0.13 0.15 0.09 0.30 0.30
-1.4: 0.40 0.00 0.00 0.11 0.09 0.06 0.32 0.08
-1.2: 0.28 0.00 0.00 0.09 0.06 0.04 0.28 0.00
-1.0: 0.21 0.00 0.00 0.07 0.05 0.02 0.21 0.00
-0.8: 0.08 0.00 0.00 0.02 0.02 0.01 0.08 0.00
-0.6: 0.16 0.00 0.00 0.05 0.05 0.01 0.16 0.00
-0.4: 0.19 0.00 0.00 0.05 0.06 0.01 0.19 0.00
-0.2: 0.19 0.00 0.00 0.06 0.06 0.01 0.19 0.00
0.0: 0.10 0.00 0.00 0.03 0.03 0.01 0.10 0.00
1.4: 0.01 0.00 0.00 0.00 0.00 0.00 0.00 0.01
1.6: 0.11 0.00 0.00 0.07 0.00 0.00 0.00 0.11
1.8: 0.36 0.00 0.00 0.24 0.00 0.01 0.00 0.36
2.0: 0.76 0.00 0.00 0.54 0.00 0.01 0.01 0.75
2.2: 0.86 0.00 0.00 0.64 0.00 0.01 0.00 0.86
2.4: 0.56 0.00 0.00 0.42 0.00 0.01 0.01 0.56
2.6: 0.94 0.01 0.00 0.70 0.01 0.03 0.02 0.92
2.8: 0.84 0.01 0.00 0.60 0.01 0.03 0.04 0.80
3.0: 0.50 0.01 0.00 0.32 0.01 0.01 0.06 0.45
3.2: 0.49 0.01 0.00 0.27 0.02 0.02 0.13 0.36
3.4: 0.44 0.01 0.00 0.20 0.02 0.02 0.16 0.28
3.6: 0.40 0.01 0.00 0.15 0.02 0.02 0.15 0.25
3.8: 0.26 0.02 0.01 0.03 0.01 0.01 0.17 0.09
4.0: 0.24 0.01 0.01 0.01 0.01 0.01 0.20 0.04
4.2: 0.36 0.02 0.02 0.01 0.01 0.02 0.25 0.12
4.4: 0.45 0.03 0.03 0.02 0.01 0.02 0.28 0.18
4.6: 0.52 0.04 0.04 0.02 0.01 0.02 0.32 0.21
4.8: 0.61 0.06 0.05 0.02 0.01 0.03 0.32 0.30
5.0: 0.69 0.06 0.07 0.03 0.01 0.03 0.30 0.38
5.2: 0.72 0.05 0.08 0.03 0.01 0.03 0.29 0.43
5.4: 0.72 0.05 0.09 0.03 0.01 0.03 0.33 0.39
5.6: 0.77 0.06 0.11 0.03 0.01 0.03 0.40 0.37
5.8: 0.77 0.05 0.11 0.02 0.01 0.03 0.39 0.38
6.0: 0.70 0.04 0.11 0.02 0.01 0.03 0.34 0.36

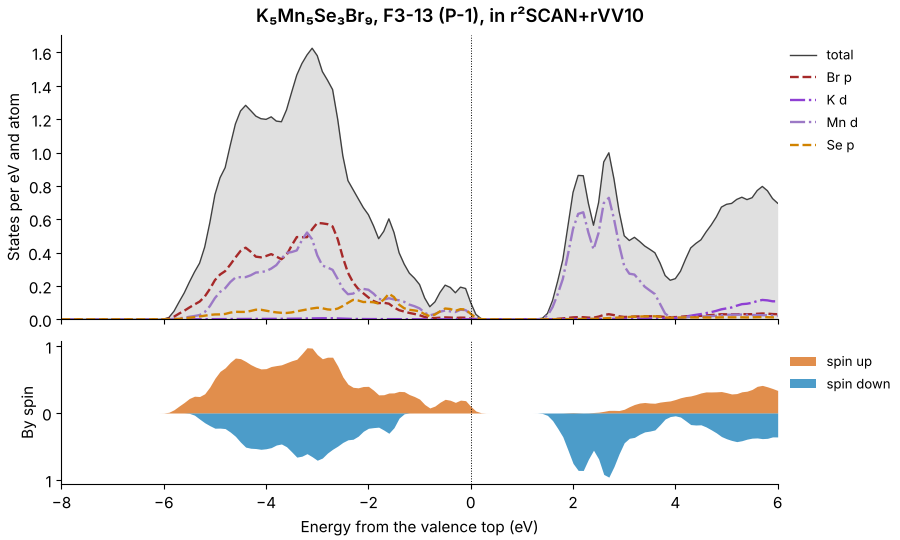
Density of states of F3-13, smeared by 0.1 eV. The gap on the k-mesh is 1.57 eV. The valence top has most weight on Se p, and the conduction bottom on Mn d. No bands along a path were calculated for this cell of 44 atoms.

F3-3, an ordering of polymorph F3, has 44 atoms in the cell that was calculated.
Its relaxation, from the learned potential's structure, with the volume in Å³/atom, the pressure in GPa, the largest force in eV/Å and the energy in meV/atom above the last step's:
28.554 +0.09 0.103 +0.29
29.128 -0.37 0.096 +1.01
28.570 +0.06 0.022 0.00
Relaxed:
P1; a 8.264, b 12.346, c 13.579, α 72.8, β 72.4, γ 80.4
K 0.347 0.017 0.294
K 0.864 0.592 0.450
K 0.794 0.380 0.728
K 0.045 0.969 0.917
K 0.997 0.351 0.323
K 0.855 0.994 0.288
K 0.466 0.772 0.171
K 0.296 0.393 0.709
K 0.547 0.983 0.898
K 0.484 0.370 0.329
Mn 0.654 0.676 0.805
Mn 0.175 0.104 0.594
Mn 0.005 0.825 0.579
Mn 0.177 0.257 0.035
Mn 0.337 0.491 0.068
Mn 0.228 0.673 0.802
Mn 0.673 0.105 0.593
Mn 0.504 0.811 0.578
Mn 0.650 0.257 0.038
Mn 0.843 0.548 0.041
Se 0.343 0.276 0.165
Se 0.697 0.880 0.658
Se 0.647 0.487 0.961
Se 0.516 0.604 0.688
Se 0.199 0.876 0.665
Se 0.145 0.491 0.954
Br 0.998 0.089 0.453
Br 0.204 0.018 0.094
Br 0.860 0.112 0.726
Br 0.222 0.574 0.230
Br 0.994 0.608 0.691
Br 0.748 0.567 0.231
Br 0.111 0.794 0.393
Br 0.988 0.244 0.906
Br 0.139 0.336 0.529
Br 0.498 0.100 0.450
Br 0.686 0.022 0.092
Br 0.351 0.117 0.724
Br 0.819 0.762 0.934
Br 0.839 0.263 0.176
Br 0.349 0.759 0.929
Br 0.592 0.800 0.384
Br 0.486 0.249 0.892
Br 0.658 0.333 0.529
K has 7 or 8 Se/Br at 3.14–3.80 Å; Mn has 4 or 6 Se/Br at 2.49–3.01 Å.
By those neighbours, the K polyhedra share corners, edges and faces with one another and form a three-dimensional network; the Mn polyhedra share corners and edges with one another and form chains. All the bonds between cations and anions together form a three-dimensional network.

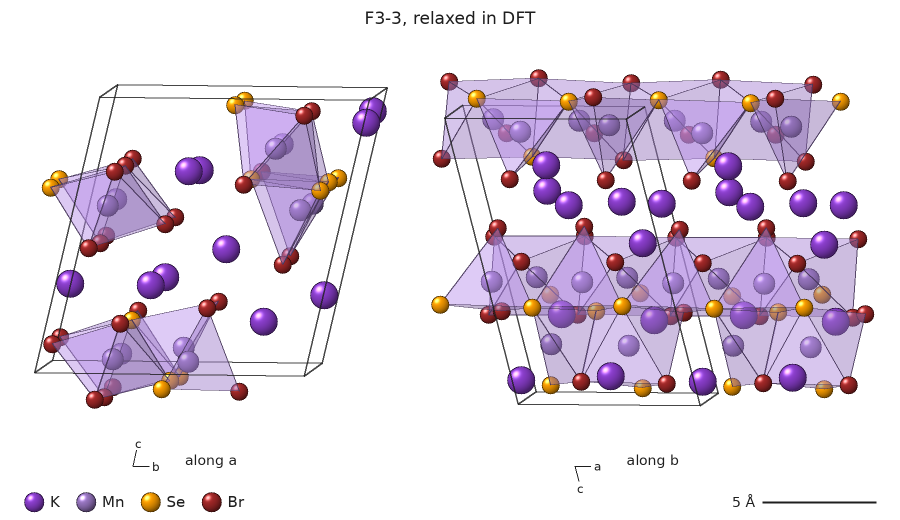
F3-3, relaxed in DFT, seen along a (left) and along b (right), with its conventional cell outlined. Polyhedra are drawn round Mn, and the bonds of K are left out.

F3-37, an ordering of polymorph F3, has 44 atoms in the cell that was calculated.
Relaxed:
P1; a 8.214, b 12.389, c 13.651, α 72.5, β 72.7, γ 80.3
K 0.343 0.011 0.302
K 0.882 0.590 0.454
K 0.797 0.381 0.718
K 0.051 0.967 0.912
K 0.996 0.337 0.329
K 0.860 0.992 0.292
K 0.461 0.769 0.175
K 0.293 0.393 0.698
K 0.542 0.988 0.902
K 0.489 0.368 0.329
Mn 0.689 0.648 0.800
Mn 0.163 0.100 0.586
Mn 0.014 0.840 0.569
Mn 0.167 0.261 0.029
Mn 0.331 0.548 0.044
Mn 0.182 0.655 0.781
Mn 0.690 0.121 0.579
Mn 0.485 0.800 0.586
Mn 0.669 0.256 0.030
Mn 0.840 0.552 0.046
Se 0.989 0.069 0.466
Se 0.989 0.618 0.680
Se 0.641 0.481 0.975
Se 0.504 0.598 0.698
Se 0.195 0.873 0.678
Se 0.139 0.488 0.961
Br 0.202 0.030 0.093
Br 0.851 0.112 0.731
Br 0.223 0.563 0.234
Br 0.345 0.269 0.170
Br 0.679 0.876 0.671
Br 0.749 0.566 0.236
Br 0.127 0.790 0.386
Br 0.989 0.247 0.898
Br 0.140 0.334 0.525
Br 0.504 0.098 0.448
Br 0.686 0.027 0.093
Br 0.363 0.119 0.714
Br 0.817 0.762 0.938
Br 0.844 0.261 0.173
Br 0.351 0.761 0.946
Br 0.599 0.797 0.394
Br 0.481 0.256 0.896
Br 0.657 0.347 0.524
K has 7 or 8 Se/Br at 3.14–3.91 Å (uncounted ones from 3.86); Mn has 4 to 6 Se/Br at 2.50–2.92 Å.
By those neighbours, the K polyhedra share corners, edges and faces with one another and form a three-dimensional network; the Mn polyhedra share corners and edges with one another and form chains. All the bonds between cations and anions together form a three-dimensional network.
Volume 28.63 Å³/atom. Energy +9.8 meV/atom above DFT's lowest, where the learned potential had +10.3 above its own lowest of these.
On the final k-mesh, 4×3×3, the largest force is 0.020 eV/Å.
The gap is 1.58 eV, and the smallest direct one 2.04 eV.
The valence top lies at k = (0.000, 0.000, 0.000) in the calculated cell's axes in the up spin, and is 55% Se p, 37% Mn d and 3% Br p. Its inverse masses along x, y and z are 2.42, 0.03 and 0.01 per electron mass.
The conduction bottom lies at k = (0.000, 0.333, 0.000) in the calculated cell's axes in the down spin, and is 93% Mn d. Its inverse masses along x, y and z are 1.49, 0.02 and 0.15 per electron mass.
The net moment's size is 50.00 μB for the 44 atoms, with Mn 4.29 to 4.38, Se 0.06 to 0.09 and Br 0.02 to 0.09 in the atoms' spheres.
The relaxation and the bands in r²SCAN+rVV10 took 27386 s on 16 CPU cores (AMD EPYC), not counting earlier runs of it.

S10, an ordered state, has 22 atoms in the cell that was calculated.
Its relaxation, from the learned potential's structure, with the volume in Å³/atom, the pressure in GPa, the largest force in eV/Å and the energy in meV/atom above the last step's:
29.867 +0.10 0.096 +0.74
30.469 -0.31 0.101 +1.56
29.864 +0.02 0.016 0.00
Relaxed:
Cm; a 21.570, b 4.240, c 15.434, α 90.0, β 111.4, γ 90.0
K 2a 0.017 0.000 0.337
K 2a 0.569 0.500 0.080
K 2a 0.251 0.000 0.567
K 2a 0.979 0.000 0.811
K 2a 0.803 0.500 0.291
Mn 2a 0.196 0.000 0.788
Mn 2a 0.939 0.000 0.554
Mn 2a 0.110 0.500 0.609
Mn 2a 0.879 0.500 0.053
Mn 2a 0.716 0.000 0.030
Se 2a 0.231 0.500 0.726
Se 2a 0.066 0.000 0.660
Se 2a 0.249 0.000 0.968
Br 2a 0.955 0.500 0.446
Br 2a 0.001 0.500 0.173
Br 2a 0.912 0.500 0.655
Br 2a 0.688 0.000 0.179
Br 2a 0.858 0.000 0.169
Br 2a 0.087 0.500 0.926
Br 2a 0.131 0.500 0.455
Br 2a 0.404 0.500 0.959
Br 2a 0.812 0.000 0.453
K has 6 or 7 Se/Br at 3.14–3.47 Å; Mn has 4 to 6 Se/Br at 2.54–3.04 Å.
By those neighbours, the K polyhedra share corners, edges and faces with one another and form a three-dimensional network; the Mn polyhedra share corners and edges with one another and form chains. All the bonds between cations and anions together form a three-dimensional network.

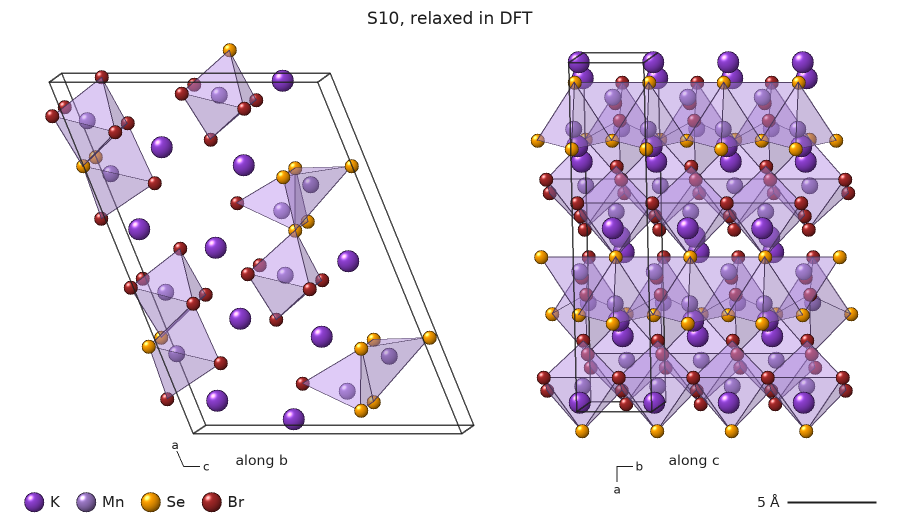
S10, relaxed in DFT, seen along b (left) and along c (right), with its conventional cell outlined. Polyhedra are drawn round Mn, and the bonds of K are left out.

Volume 29.86 Å³/atom. Energy +6.3 meV/atom above DFT's lowest, where the learned potential had +2.5 above its own lowest of these.
On the final k-mesh, 6×3×2, the largest force is 0.019 eV/Å.
The gap is 1.56 eV, and the smallest direct one 1.93 eV.
The valence top lies at Γ in the up spin, and is 54% Se p, 41% Mn d and 3% Mn p. Its inverse masses along x, y and z are 0.02, 3.29 and 0.00 per electron mass.
The conduction bottom lies at Y_2 in the down spin, and is 93% Mn d. Its inverse masses along x, y and z are 0.02, 1.41 and 0.04 per electron mass.
The net moment's size is 25.00 μB for the 22 atoms, with Mn 4.30 to 4.39, Se 0.04 to 0.08 and Br 0.03 to 0.07 in the atoms' spheres.
The relaxation and the bands in r²SCAN+rVV10 took 7004 s on 16 CPU cores (AMD EPYC).
The bands nearest the valence top, in eV from it, for the up spin:
Γ: -1.62 -1.05 -0.97 -0.95 -0.51 -0.45 -0.23 0.00 1.93 2.98 3.35 3.52 3.58 3.80 3.83 4.12
C: -1.98 -1.94 -1.50 -1.34 -1.24 -1.01 -0.94 -0.58 2.98 3.64 4.07 4.18 4.30 4.32 4.55 4.63
C_2: -1.98 -1.94 -1.50 -1.34 -1.24 -1.01 -0.94 -0.58 2.98 3.64 4.07 4.18 4.30 4.32 4.55 4.63
Y_2: -1.68 -1.14 -0.99 -0.97 -0.51 -0.46 -0.37 0.00 2.69 2.89 3.04 3.50 3.69 3.82 3.90 3.96
M_2: -1.61 -1.15 -0.99 -0.97 -0.51 -0.46 -0.38 0.00 2.48 3.06 3.27 3.44 3.59 3.72 3.89 4.16
D: -1.99 -1.94 -1.49 -1.32 -1.25 -1.03 -0.94 -0.58 3.01 3.61 3.97 4.11 4.31 4.46 4.64 4.70
D_2: -1.99 -1.94 -1.49 -1.32 -1.25 -1.03 -0.94 -0.58 3.01 3.61 3.97 4.11 4.31 4.46 4.64 4.70
A: -1.69 -1.07 -0.97 -0.94 -0.51 -0.48 -0.23 0.00 2.27 2.62 3.33 3.41 3.66 3.78 3.98 4.06
L_2: -1.99 -1.94 -1.49 -1.32 -1.25 -1.03 -0.94 -0.58 3.01 3.61 3.96 4.10 4.32 4.47 4.72 4.76
V_2: -1.98 -1.96 -1.50 -1.32 -1.26 -1.03 -0.93 -0.58 3.00 3.63 4.06 4.19 4.29 4.33 4.52 4.68
0.5 of the way from Γ to C: -1.85 -1.58 -1.32 -1.23 -1.02 -0.89 -0.64 -0.41 3.06 3.65 3.92 4.18 4.25 4.46 4.61 4.84
0.5 of the way from C_2 to Y_2: -1.81 -1.53 -1.29 -1.23 -0.98 -0.78 -0.59 -0.38 3.02 3.57 3.70 4.03 4.22 4.51 4.59 4.77
0.5 of the way from Y_2 to Γ: -1.64 -1.09 -0.97 -0.97 -0.51 -0.45 -0.30 0.00 2.21 2.95 3.31 3.48 3.66 3.79 3.89 4.05
0.5 of the way from Γ to M_2: -1.62 -1.10 -0.97 -0.97 -0.51 -0.46 -0.31 0.00 2.17 3.04 3.34 3.43 3.59 3.83 3.90 4.06
0.5 of the way from M_2 to D: -1.81 -1.53 -1.26 -1.26 -0.98 -0.81 -0.61 -0.38 3.06 3.52 3.86 4.10 4.20 4.26 4.51 4.69
0.5 of the way from D_2 to A: -1.87 -1.55 -1.33 -1.23 -1.02 -0.85 -0.64 -0.40 3.06 3.48 4.05 4.13 4.38 4.49 4.59 4.66
0.5 of the way from A to Γ: -1.65 -1.06 -0.97 -0.95 -0.51 -0.47 -0.23 0.00 2.06 2.84 3.33 3.44 3.63 3.79 3.90 4.12
0.5 of the way from L_2 to Γ: -1.83 -1.56 -1.29 -1.23 -1.01 -0.85 -0.62 -0.39 3.02 3.64 3.88 4.11 4.30 4.43 4.58 4.74
0.5 of the way from Γ to V_2: -1.82 -1.57 -1.29 -1.23 -1.01 -0.85 -0.61 -0.39 3.02 3.54 3.98 4.19 4.24 4.40 4.59 4.84
The bands nearest the valence top, in eV from it, for the down spin:
Γ: -2.37 -2.33 -2.28 -2.21 -2.12 -1.99 -1.94 -1.75 1.56 1.78 1.91 2.04 2.05 2.06 2.21 2.21
C: -2.65 -2.56 -2.54 -2.48 -2.38 -1.99 -1.83 -1.71 1.69 1.84 1.88 1.92 1.98 2.03 2.07 2.12
C_2: -2.65 -2.56 -2.54 -2.48 -2.38 -1.99 -1.83 -1.71 1.69 1.84 1.88 1.92 1.98 2.03 2.07 2.12
Y_2: -2.49 -2.34 -2.34 -2.31 -2.21 -2.00 -1.96 -1.81 1.56 1.78 1.92 2.04 2.06 2.06 2.21 2.21
M_2: -2.46 -2.36 -2.35 -2.31 -2.19 -2.00 -1.97 -1.79 1.56 1.78 1.92 2.04 2.06 2.06 2.22 2.24
D: -2.65 -2.56 -2.53 -2.48 -2.38 -1.99 -1.83 -1.70 1.69 1.84 1.88 1.93 1.98 2.03 2.06 2.12
D_2: -2.65 -2.56 -2.53 -2.48 -2.38 -1.99 -1.83 -1.70 1.69 1.84 1.88 1.93 1.98 2.03 2.06 2.12
A: -2.37 -2.37 -2.28 -2.17 -2.16 -1.99 -1.92 -1.77 1.57 1.78 1.91 2.03 2.05 2.07 2.21 2.22
L_2: -2.65 -2.55 -2.54 -2.49 -2.37 -1.99 -1.84 -1.70 1.69 1.84 1.89 1.92 1.98 2.04 2.06 2.12
V_2: -2.64 -2.55 -2.54 -2.48 -2.38 -1.99 -1.84 -1.70 1.69 1.84 1.88 1.92 1.99 2.03 2.06 2.12
0.5 of the way from Γ to C: -2.55 -2.46 -2.40 -2.23 -2.21 -2.09 -1.86 -1.74 1.73 1.81 1.89 1.95 2.01 2.07 2.13 2.17
0.5 of the way from C_2 to Y_2: -2.63 -2.55 -2.53 -2.26 -2.19 -2.11 -1.84 -1.76 1.73 1.84 1.86 1.93 1.99 2.08 2.12 2.18
0.5 of the way from Y_2 to Γ: -2.40 -2.36 -2.29 -2.27 -2.18 -2.00 -1.94 -1.79 1.56 1.78 1.91 2.04 2.06 2.06 2.21 2.23
0.5 of the way from Γ to M_2: -2.38 -2.36 -2.29 -2.29 -2.15 -2.00 -1.95 -1.77 1.56 1.78 1.91 2.04 2.06 2.06 2.21 2.22
0.5 of the way from M_2 to D: -2.63 -2.58 -2.48 -2.24 -2.22 -2.11 -1.84 -1.75 1.73 1.83 1.89 1.93 2.00 2.08 2.12 2.17
0.5 of the way from D_2 to A: -2.56 -2.46 -2.41 -2.25 -2.18 -2.10 -1.86 -1.75 1.74 1.83 1.86 1.96 2.01 2.07 2.13 2.17
0.5 of the way from A to Γ: -2.37 -2.35 -2.28 -2.19 -2.14 -1.99 -1.92 -1.76 1.56 1.78 1.91 2.03 2.05 2.07 2.21 2.21
0.5 of the way from L_2 to Γ: -2.56 -2.46 -2.41 -2.23 -2.20 -2.10 -1.86 -1.74 1.74 1.82 1.89 1.95 2.00 2.08 2.12 2.17
0.5 of the way from Γ to V_2: -2.56 -2.46 -2.41 -2.23 -2.20 -2.10 -1.86 -1.74 1.74 1.82 1.89 1.95 2.00 2.08 2.12 2.18
The density of states per eV and atom, smeared by 0.1 eV, against the energy in eV from the valence top. An orbital's share counts only what lies in the atoms' spheres. Energies with no states are left out. Columns: total, K s, K d, Mn d, Se p, Br p, up, down.
-5.6: 0.06 0.00 0.00 0.00 0.00 0.02 0.06 0.00
-5.4: 0.25 0.00 0.00 0.02 0.02 0.07 0.25 0.00
-5.2: 0.33 0.00 0.00 0.03 0.02 0.09 0.29 0.04
-5.0: 0.60 0.00 0.00 0.11 0.03 0.17 0.40 0.20
-4.8: 0.95 0.00 0.00 0.23 0.04 0.27 0.71 0.24
-4.6: 1.07 0.00 0.00 0.26 0.04 0.31 0.79 0.28
-4.4: 1.33 0.01 0.00 0.30 0.06 0.41 0.87 0.46
-4.2: 1.23 0.01 0.00 0.32 0.06 0.34 0.80 0.42
-4.0: 1.17 0.01 0.00 0.32 0.06 0.32 0.73 0.43
-3.8: 1.32 0.01 0.00 0.37 0.06 0.38 0.75 0.57
-3.6: 1.44 0.01 0.00 0.43 0.05 0.44 0.77 0.67
-3.4: 1.35 0.01 0.00 0.36 0.05 0.46 0.71 0.64
-3.2: 1.60 0.01 0.01 0.44 0.05 0.56 0.84 0.77
-3.0: 1.54 0.01 0.01 0.41 0.05 0.56 0.96 0.58
-2.8: 1.40 0.00 0.01 0.26 0.07 0.57 0.78 0.62
-2.6: 1.57 0.00 0.01 0.26 0.11 0.63 0.83 0.73
-2.4: 1.06 0.00 0.00 0.16 0.10 0.41 0.56 0.50
-2.2: 0.81 0.00 0.00 0.17 0.11 0.24 0.44 0.37
-2.0: 0.75 0.00 0.00 0.19 0.11 0.19 0.49 0.26
-1.8: 0.52 0.00 0.00 0.11 0.13 0.08 0.22 0.30
-1.6: 0.27 0.00 0.00 0.08 0.05 0.05 0.20 0.07
-1.4: 0.21 0.00 0.00 0.07 0.03 0.04 0.21 0.00
-1.2: 0.26 0.00 0.00 0.08 0.06 0.03 0.26 0.00
-1.0: 0.34 0.00 0.00 0.11 0.08 0.04 0.34 0.00
-0.8: 0.14 0.00 0.00 0.04 0.04 0.01 0.14 0.00
-0.6: 0.18 0.00 0.00 0.05 0.06 0.01 0.18 0.00
-0.4: 0.22 0.00 0.00 0.06 0.07 0.01 0.22 0.00
-0.2: 0.06 0.00 0.00 0.02 0.02 0.00 0.06 0.00
0.0: 0.03 0.00 0.00 0.01 0.01 0.00 0.03 0.00
1.4: 0.01 0.00 0.00 0.01 0.00 0.00 0.00 0.01
1.6: 0.13 0.00 0.00 0.08 0.00 0.00 0.00 0.13
1.8: 0.51 0.00 0.00 0.34 0.00 0.01 0.00 0.51
2.0: 0.75 0.00 0.00 0.54 0.00 0.01 0.00 0.75
2.2: 0.86 0.00 0.00 0.64 0.00 0.01 0.01 0.85
2.4: 0.87 0.00 0.00 0.65 0.00 0.02 0.02 0.86
2.6: 0.74 0.00 0.00 0.53 0.01 0.02 0.03 0.70
2.8: 0.69 0.00 0.00 0.47 0.01 0.02 0.06 0.63
3.0: 0.56 0.00 0.00 0.32 0.01 0.02 0.10 0.45
3.2: 0.48 0.01 0.00 0.27 0.02 0.01 0.10 0.38
3.4: 0.44 0.01 0.00 0.24 0.02 0.01 0.10 0.35
3.6: 0.27 0.01 0.00 0.07 0.01 0.01 0.15 0.12
3.8: 0.26 0.01 0.01 0.03 0.01 0.01 0.18 0.08
4.0: 0.31 0.01 0.01 0.01 0.01 0.01 0.24 0.06
4.2: 0.37 0.02 0.01 0.02 0.01 0.02 0.24 0.13
4.4: 0.47 0.02 0.02 0.02 0.01 0.02 0.29 0.19
4.6: 0.55 0.03 0.03 0.02 0.02 0.03 0.30 0.25
4.8: 0.51 0.03 0.04 0.02 0.01 0.02 0.29 0.22
5.0: 0.59 0.03 0.05 0.02 0.01 0.03 0.30 0.29
5.2: 0.73 0.05 0.07 0.03 0.01 0.03 0.33 0.40
5.4: 0.81 0.06 0.09 0.03 0.01 0.04 0.37 0.44
5.6: 0.78 0.06 0.09 0.03 0.01 0.04 0.40 0.39
5.8: 0.80 0.06 0.10 0.03 0.01 0.04 0.37 0.43
6.0: 0.79 0.06 0.11 0.03 0.01 0.04 0.39 0.39

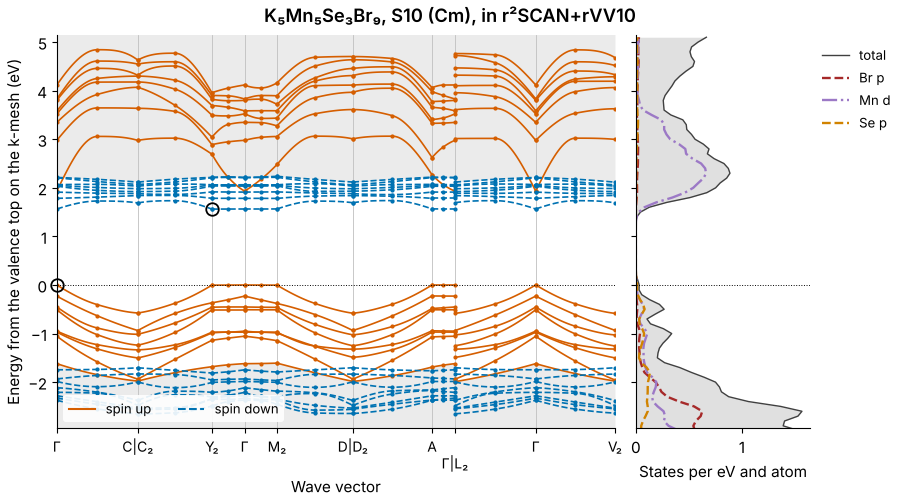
Bands and density of states of S10, in its cell of 22 atoms. The gap is 1.56 eV and indirect. The valence top lies at Γ with most weight on Se p, and the conduction bottom at Y₂ with most on Mn d. Dots are calculated levels and lines join them in order of energy; only 16 bands round the valence top were kept for each spin, and any others lie in the grey areas. Rings mark the band edges.

S12, an ordered state, has 22 atoms in the cell that was calculated.
Its relaxation, from the learned potential's structure, with the volume in Å³/atom, the pressure in GPa, the largest force in eV/Å and the energy in meV/atom above the last step's:
27.938 +0.30 0.128 +0.50
28.501 -0.22 0.116 +0.72
28.115 +0.06 0.017 0.00
Relaxed:
P1; a 4.015, b 12.310, c 12.594, α 83.6, β 90.0, γ 90.0
K 0.522 0.274 0.866
K 0.522 0.295 0.212
K 0.522 0.598 0.962
K 0.522 0.922 0.838
K 0.522 0.193 0.550
Mn 0.023 0.572 0.658
Mn 0.024 0.712 0.251
Mn 0.023 0.882 0.440
Mn 0.524 0.523 0.455
Mn 0.024 0.975 0.173
Se 0.524 0.859 0.283
Se 0.523 0.450 0.659
Se 0.024 0.664 0.461
Br 0.022 0.717 0.782
Br 0.022 0.374 0.409
Br 0.022 0.120 0.751
Br 0.023 0.805 0.046
Br 0.022 0.392 0.018
Br 0.023 0.098 0.336
Br 0.523 0.569 0.222
Br 0.523 0.081 0.061
Br 0.523 0.922 0.567
K has 6 to 8 Se/Br at 3.20–3.65 Å; Mn has 4 or 6 Se/Br at 2.51–2.93 Å.
By those neighbours, the K polyhedra share corners, edges and faces with one another and form a three-dimensional network; the Mn polyhedra share corners, edges and faces with one another and form chains. All the bonds between cations and anions together form a three-dimensional network.

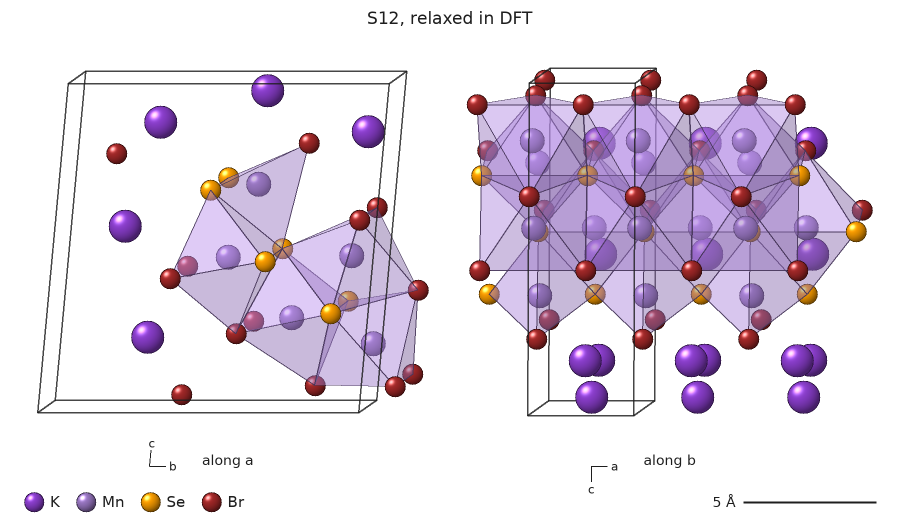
S12, relaxed in DFT, seen along a (left) and along b (right), with its conventional cell outlined. Polyhedra are drawn round Mn, and the bonds of K are left out.

Volume 28.11 Å³/atom. Energy +6.0 meV/atom above DFT's lowest, where the learned potential had +3.0 above its own lowest of these.
On the final k-mesh, 6×2×2, the largest force is 0.041 eV/Å.
The gap is 0.60 eV, and the smallest direct one 1.79 eV.
The valence top lies at Y in the up spin, and is 57% Se p and 38% Mn d. Its inverse masses along x, y and z are 3.37, 0.02 and 0.02 per electron mass.
The conduction bottom lies at Γ in the down spin, and is 88% Mn d and 3% Se d. Its inverse masses along x, y and z are 3.11, 0.08 and 0.02 per electron mass.
The net moment's size is 25.00 μB for the 22 atoms, with Mn 4.28 to 4.37, Se 0.08 to 0.14 and Br 0.00 to 0.08 in the atoms' spheres.
The relaxation and the bands in r²SCAN+rVV10 took 3421 s on 16 CPU cores (AMD EPYC).
The bands nearest the valence top, in eV from it, for the up spin:
Γ: -1.94 -1.60 -1.24 -1.10 -0.77 -0.47 -0.47 0.00 1.79 2.86 3.09 3.19 3.56 3.66 3.94 4.10
X: -2.24 -1.80 -1.54 -1.25 -1.13 -0.99 -0.93 -0.82 2.50 2.62 3.23 3.96 4.10 4.37 4.56 4.64
Y: -2.05 -1.64 -1.18 -1.07 -0.76 -0.52 -0.48 0.00 2.22 2.76 2.98 3.17 3.37 3.57 4.04 4.18
Z: -1.94 -1.71 -1.20 -1.13 -0.76 -0.48 -0.48 0.00 2.23 2.70 2.85 3.29 3.40 3.84 3.94 4.14
R: -2.28 -2.01 -1.54 -1.22 -1.12 -0.93 -0.81 -0.77 2.48 2.69 3.31 3.98 4.29 4.38 4.45 4.46
T: -1.97 -1.73 -1.23 -1.00 -0.76 -0.48 -0.48 0.00 2.39 2.80 3.12 3.23 3.30 3.44 3.83 4.18
U: -2.18 -1.94 -1.55 -1.29 -1.16 -0.93 -0.81 -0.78 2.56 2.59 3.23 4.04 4.17 4.38 4.46 4.51
V: -2.19 -1.94 -1.54 -1.19 -1.17 -0.93 -0.92 -0.77 2.53 2.63 3.29 3.96 4.08 4.30 4.42 4.52
0.5 of the way from Γ to X: -1.85 -1.79 -1.54 -1.31 -1.14 -1.11 -0.81 -0.45 3.10 3.28 3.38 3.76 4.12 4.43 4.63 4.77
0.5 of the way from Y to Γ: -1.99 -1.62 -1.20 -1.09 -0.77 -0.50 -0.47 0.00 1.97 2.86 3.03 3.22 3.46 3.60 3.90 4.14
0.5 of the way from Γ to Z: -1.94 -1.66 -1.21 -1.12 -0.76 -0.48 -0.48 0.00 1.97 2.79 3.03 3.24 3.45 3.75 3.96 4.05
0.5 of the way from R to Γ: -1.88 -1.75 -1.58 -1.32 -1.16 -1.02 -0.80 -0.44 3.15 3.29 3.48 3.78 4.04 4.31 4.53 4.69
0.5 of the way from Γ to T: -1.97 -1.69 -1.19 -1.09 -0.76 -0.48 -0.48 0.00 2.08 2.78 3.12 3.19 3.46 3.62 3.92 4.14
0.5 of the way from U to Γ: -1.86 -1.76 -1.56 -1.30 -1.17 -1.04 -0.81 -0.46 3.12 3.28 3.42 3.74 4.13 4.41 4.58 4.72
0.5 of the way from Γ to V: -1.86 -1.76 -1.55 -1.34 -1.15 -1.05 -0.80 -0.46 3.14 3.29 3.42 3.73 4.00 4.43 4.58 4.77
The bands nearest the valence top, in eV from it, for the down spin:
Γ: -2.50 -2.46 -2.33 -2.29 -2.21 -1.89 -1.85 -1.79 0.60 1.45 1.52 1.64 1.66 1.86 1.94 1.94
X: -3.01 -2.90 -2.82 -2.68 -2.62 -2.27 -2.19 -2.03 1.10 1.34 1.42 1.74 1.78 1.90 1.91 2.04
Y: -2.50 -2.45 -2.34 -2.32 -2.20 -1.95 -1.86 -1.82 0.60 1.45 1.53 1.63 1.66 1.86 1.94 1.95
Z: -2.50 -2.46 -2.34 -2.32 -2.20 -1.97 -1.84 -1.84 0.60 1.45 1.50 1.63 1.69 1.85 1.94 1.95
R: -2.98 -2.91 -2.85 -2.73 -2.61 -2.25 -2.19 -2.02 1.11 1.32 1.43 1.76 1.79 1.90 1.91 2.05
T: -2.47 -2.45 -2.37 -2.34 -2.20 -1.93 -1.85 -1.83 0.61 1.44 1.51 1.63 1.68 1.85 1.94 1.96
U: -3.01 -2.92 -2.82 -2.68 -2.64 -2.27 -2.19 -2.00 1.10 1.32 1.41 1.76 1.79 1.91 1.91 2.04
V: -2.98 -2.92 -2.83 -2.70 -2.65 -2.26 -2.18 -2.01 1.11 1.33 1.43 1.74 1.78 1.89 1.91 2.05
0.5 of the way from Γ to X: -2.90 -2.79 -2.75 -2.56 -2.27 -2.20 -1.99 -1.96 1.27 1.44 1.51 1.55 1.82 1.83 1.92 1.94
0.5 of the way from Y to Γ: -2.50 -2.46 -2.33 -2.31 -2.20 -1.92 -1.85 -1.80 0.60 1.45 1.52 1.63 1.66 1.86 1.94 1.95
0.5 of the way from Γ to Z: -2.50 -2.46 -2.34 -2.30 -2.21 -1.92 -1.85 -1.83 0.60 1.45 1.51 1.63 1.68 1.85 1.94 1.95
0.5 of the way from R to Γ: -2.88 -2.82 -2.71 -2.56 -2.27 -2.19 -2.00 -1.96 1.27 1.43 1.51 1.55 1.81 1.84 1.92 1.95
0.5 of the way from Γ to T: -2.50 -2.46 -2.33 -2.33 -2.21 -1.93 -1.85 -1.81 0.60 1.45 1.51 1.63 1.67 1.85 1.94 1.95
0.5 of the way from U to Γ: -2.90 -2.81 -2.71 -2.56 -2.27 -2.19 -1.99 -1.96 1.27 1.43 1.51 1.55 1.82 1.84 1.91 1.95
0.5 of the way from Γ to V: -2.88 -2.81 -2.75 -2.56 -2.27 -2.20 -1.99 -1.95 1.27 1.44 1.50 1.55 1.81 1.83 1.92 1.95
The density of states per eV and atom, smeared by 0.1 eV, against the energy in eV from the valence top. An orbital's share counts only what lies in the atoms' spheres. Energies with no states are left out. Columns: total, K s, K d, Mn d, Se p, Br p, up, down.
-6.8: 0.01 0.00 0.00 0.00 0.00 0.00 0.01 0.00
-6.6: 0.03 0.00 0.00 0.00 0.00 0.00 0.03 0.00
-6.4: 0.03 0.00 0.00 0.00 0.00 0.00 0.03 0.00
-6.2: 0.06 0.00 0.00 0.01 0.01 0.01 0.06 0.00
-6.0: 0.13 0.00 0.00 0.01 0.02 0.02 0.10 0.03
-5.8: 0.27 0.00 0.00 0.03 0.02 0.06 0.25 0.02
-5.6: 0.37 0.00 0.00 0.04 0.03 0.09 0.29 0.08
-5.4: 0.48 0.00 0.00 0.07 0.03 0.14 0.30 0.18
-5.2: 0.84 0.00 0.00 0.15 0.04 0.26 0.52 0.32
-5.0: 0.89 0.00 0.00 0.21 0.04 0.26 0.66 0.23
-4.8: 1.03 0.00 0.00 0.24 0.04 0.32 0.69 0.35
-4.6: 1.08 0.00 0.00 0.25 0.04 0.34 0.68 0.40
-4.4: 1.03 0.00 0.00 0.28 0.05 0.29 0.65 0.39
-4.2: 1.11 0.01 0.00 0.30 0.06 0.32 0.63 0.48
-4.0: 1.11 0.00 0.00 0.35 0.04 0.32 0.64 0.47
-3.8: 1.30 0.01 0.00 0.46 0.04 0.37 0.78 0.52
-3.6: 1.46 0.01 0.00 0.51 0.05 0.42 0.89 0.57
-3.4: 1.55 0.01 0.01 0.42 0.06 0.53 0.90 0.65
-3.2: 1.73 0.01 0.01 0.39 0.06 0.65 1.00 0.73
-3.0: 1.62 0.01 0.01 0.25 0.05 0.71 0.88 0.74
-2.8: 1.30 0.00 0.01 0.21 0.07 0.55 0.71 0.59
-2.6: 0.96 0.00 0.00 0.21 0.08 0.34 0.61 0.35
-2.4: 0.82 0.00 0.00 0.20 0.09 0.26 0.53 0.30
-2.2: 0.63 0.00 0.00 0.13 0.14 0.12 0.26 0.37
-2.0: 0.44 0.00 0.00 0.09 0.11 0.08 0.19 0.26
-1.8: 0.31 0.00 0.00 0.06 0.08 0.06 0.15 0.16
-1.6: 0.15 0.00 0.00 0.04 0.03 0.02 0.14 0.01
-1.4: 0.22 0.00 0.00 0.07 0.05 0.03 0.22 0.00
-1.2: 0.33 0.00 0.00 0.10 0.08 0.04 0.33 0.00
-1.0: 0.24 0.00 0.00 0.07 0.06 0.03 0.24 0.00
-0.8: 0.19 0.00 0.00 0.06 0.05 0.02 0.19 0.00
-0.6: 0.17 0.00 0.00 0.05 0.05 0.01 0.17 0.00
-0.4: 0.12 0.00 0.00 0.04 0.04 0.01 0.12 0.00
-0.2: 0.02 0.00 0.00 0.01 0.01 0.00 0.02 0.00
0.0: 0.03 0.00 0.00 0.01 0.01 0.00 0.03 0.00
0.6: 0.03 0.00 0.00 0.02 0.00 0.00 0.00 0.03
1.0: 0.04 0.00 0.00 0.03 0.00 0.00 0.00 0.04
1.2: 0.18 0.00 0.00 0.12 0.00 0.00 0.00 0.18
1.4: 0.33 0.00 0.00 0.22 0.00 0.00 0.00 0.33
1.6: 0.28 0.00 0.00 0.20 0.00 0.00 0.00 0.28
1.8: 0.58 0.00 0.00 0.42 0.00 0.01 0.01 0.57
2.0: 0.75 0.00 0.00 0.56 0.00 0.01 0.00 0.74
2.2: 0.90 0.00 0.00 0.69 0.01 0.02 0.02 0.88
2.4: 0.80 0.00 0.00 0.60 0.01 0.02 0.03 0.77
2.6: 0.63 0.01 0.00 0.41 0.01 0.02 0.07 0.56
2.8: 0.58 0.01 0.00 0.35 0.01 0.02 0.12 0.47
3.0: 0.58 0.01 0.00 0.31 0.02 0.02 0.15 0.43
3.2: 0.44 0.02 0.00 0.18 0.02 0.02 0.16 0.28
3.4: 0.31 0.01 0.00 0.10 0.02 0.01 0.15 0.16
3.6: 0.19 0.01 0.00 0.03 0.01 0.01 0.13 0.06
3.8: 0.18 0.02 0.01 0.01 0.01 0.01 0.11 0.08
4.0: 0.36 0.03 0.02 0.01 0.01 0.02 0.22 0.14
4.2: 0.41 0.03 0.02 0.01 0.01 0.02 0.23 0.18
4.4: 0.54 0.05 0.04 0.02 0.01 0.02 0.30 0.23
4.6: 0.60 0.05 0.05 0.02 0.01 0.03 0.30 0.30
4.8: 0.64 0.06 0.07 0.02 0.01 0.03 0.29 0.34
5.0: 0.78 0.07 0.10 0.03 0.01 0.03 0.38 0.40
5.2: 0.85 0.07 0.11 0.03 0.01 0.04 0.42 0.43
5.4: 0.89 0.07 0.12 0.02 0.01 0.04 0.46 0.43
5.6: 0.81 0.05 0.12 0.03 0.01 0.04 0.35 0.46
5.8: 0.77 0.04 0.12 0.02 0.01 0.04 0.34 0.43

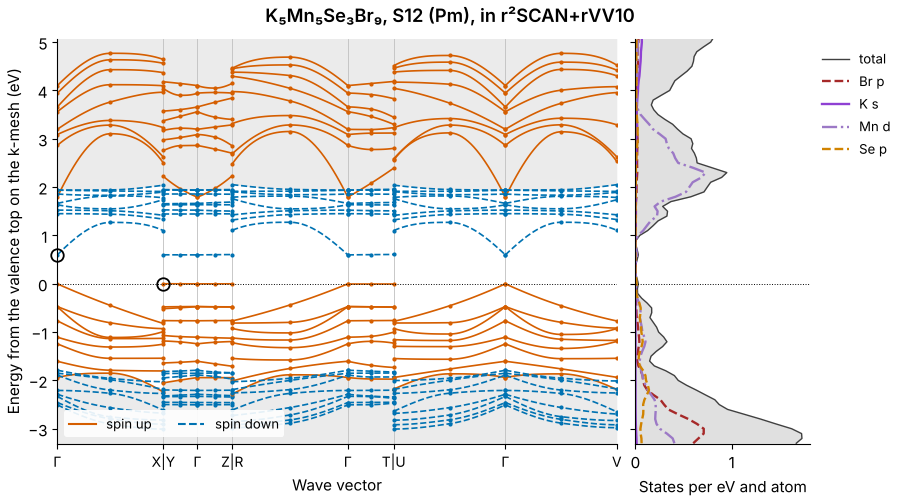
Bands and density of states of S12, in its cell of 22 atoms. The gap is 0.60 eV and indirect. The valence top lies at Y with most weight on Se p, and the conduction bottom at Γ with most on Mn d. Dots are calculated levels and lines join them in order of energy; only 16 bands round the valence top were kept for each spin, and any others lie in the grey areas. Rings mark the band edges.

S135, an ordered state, has 22 atoms in the cell that was calculated.
Relaxed:
P1; a 4.215, b 11.033, c 15.204, α 97.4, β 98.0, γ 101.0
K 0.326 0.007 0.332
K 0.335 0.290 0.063
K 0.649 0.400 0.583
K 0.488 0.826 0.833
K 0.608 0.578 0.322
Mn 0.650 0.206 0.777
Mn 0.330 0.772 0.569
Mn 0.011 0.098 0.608
Mn 0.676 0.949 0.086
Mn 0.020 0.660 0.056
Se 0.174 0.303 0.727
Se 0.486 0.996 0.660
Se 0.096 0.871 0.004
Br 0.810 0.840 0.463
Br 0.657 0.799 0.204
Br 0.846 0.699 0.675
Br 0.989 0.497 0.163
Br 0.423 0.561 0.962
Br 0.692 0.137 0.928
Br 0.983 0.190 0.463
Br 0.831 0.150 0.195
Br 0.171 0.550 0.475
K has 6 to 8 Se/Br at 3.17–3.71 Å; Mn has 4 or 6 Se/Br at 2.50–2.83 Å.
By those neighbours, the K polyhedra share corners, edges and faces with one another and form a three-dimensional network; the Mn polyhedra share corners and edges with one another and form chains. All the bonds between cations and anions together form a three-dimensional network.
Volume 30.84 Å³/atom. Energy +14.0 meV/atom above DFT's lowest, where the learned potential had +10.5 above its own lowest of these.
On the final k-mesh, 6×2×2, the largest force is 0.026 eV/Å.
The gap is 1.62 eV, and the smallest direct one 2.03 eV.
The valence top lies at Γ in the up spin, and is 51% Se p, 42% Mn d and 3% Mn p. Its inverse masses along x, y and z are 3.13, 0.01 and 0.00 per electron mass.
The conduction bottom lies at k = (0.333, 0.500, 0.000) in the calculated cell's axes in the down spin, and is 93% Mn d. Its inverse masses along x, y and z are 0.50, 0.05 and 0.01 per electron mass.
The net moment's size is 25.00 μB for the 22 atoms, with Mn 4.29 to 4.39, Se 0.04 to 0.08 and Br 0.02 to 0.07 in the atoms' spheres.
The relaxation and the bands in r²SCAN+rVV10 took 8451 s on 16 CPU cores (Intel(R) Xeon(R) Processor @ 2.80GHz).

S14, an ordered state, has 22 atoms in the cell that was calculated.
Relaxed:
Cm; a 24.663, b 4.182, c 13.061, α 90.0, β 107.1, γ 90.0
K 2a 0.994 0.000 0.296
K 2a 0.619 0.500 0.189
K 2a 0.808 0.500 0.679
K 2a 0.504 0.500 0.910
K 2a 0.823 0.500 0.326
Mn 2a 0.677 0.500 0.768
Mn 2a 0.957 0.000 0.593
Mn 2a 0.600 0.000 0.573
Mn 2a 0.862 0.500 0.018
Mn 2a 0.718 0.000 0.039
Se 2a 0.704 0.000 0.683
Se 2a 0.568 0.500 0.654
Se 2a 0.748 0.500 0.963
Br 2a 0.957 0.500 0.449
Br 2a 0.977 0.500 0.091
Br 2a 0.949 0.500 0.724
Br 2a 0.722 0.000 0.237
Br 2a 0.862 0.000 0.162
Br 2a 0.609 0.000 0.976
Br 2a 0.599 0.000 0.374
Br 2a 0.866 0.000 0.886
Br 2a 0.845 0.000 0.521
K has 6 or 7 Se/Br at 3.18–3.43 Å; Mn has 4 or 6 Se/Br at 2.51–2.82 Å.
By those neighbours, the K polyhedra share corners, edges and faces with one another and form a three-dimensional network; the Mn polyhedra share corners and edges with one another and form chains. All the bonds between cations and anions together form a three-dimensional network.
Volume 29.27 Å³/atom. Energy +7.1 meV/atom above DFT's lowest, where the learned potential had +3.5 above its own lowest of these.
On the final k-mesh, 6×2×2, the largest force is 0.023 eV/Å.
The gap is 1.35 eV, and the smallest direct one 1.75 eV.
The valence top lies at Y_2 in the up spin, and is 56% Se p, 39% Mn d and 3% Mn p. Its inverse masses along x, y and z are 0.02, 2.74 and 0.01 per electron mass.
The conduction bottom lies at Γ in the down spin, and is 93% Mn d. Its inverse masses along x, y and z are 0.03, 1.42 and 0.20 per electron mass.
The net moment's size is 25.00 μB for the 22 atoms, with Mn 4.31 to 4.39, Se 0.05 to 0.09 and Br 0.02 to 0.06 in the atoms' spheres.
The relaxation and the bands in r²SCAN+rVV10 took 5130 s on 16 CPU cores (AMD EPYC).

S1408, an ordered state, has 22 atoms in the cell that was calculated.
Relaxed:
P1; a 8.300, b 8.903, c 10.417, α 89.3, β 70.7, γ 71.2
K 0.939 0.477 0.232
K 0.918 0.564 0.727
K 0.216 0.050 0.877
K 0.812 0.985 0.402
K 0.606 0.024 0.048
Mn 0.279 0.640 0.923
Mn 0.326 0.809 0.253
Mn 0.440 0.460 0.132
Mn 0.425 0.513 0.481
Mn 0.585 0.255 0.749
Se 0.186 0.607 0.363
Se 0.315 0.356 0.972
Se 0.513 0.694 0.004
Br 0.343 0.276 0.607
Br 0.657 0.290 0.243
Br 0.832 0.245 0.856
Br 0.231 0.732 0.704
Br 0.669 0.951 0.721
Br 0.975 0.820 0.082
Br 0.171 0.101 0.265
Br 0.719 0.417 0.558
Br 0.561 0.768 0.371
K has 6 or 7 Se/Br at 3.15–3.80 Å (uncounted ones from 3.82); Mn has 4 to 6 Se/Br at 2.49–2.91 Å.
By those neighbours, the K polyhedra share corners, edges and faces with one another and form a three-dimensional network; the Mn polyhedra share corners and edges with one another and form chains. All the bonds between cations and anions together form a three-dimensional network.
Volume 31.09 Å³/atom. Energy +34.7 meV/atom above DFT's lowest, where the learned potential had +33.0 above its own lowest of these.
On the final k-mesh, 3×3×3, the largest force is 0.030 eV/Å.
The gap is 1.96 eV, and the smallest direct one 2.59 eV.
The valence top lies at Γ in the up spin, and is 44% Se p, 41% Mn d and 11% Br p. Its inverse masses along x, y and z are 0.43, 0.41 and 0.30 per electron mass.
The conduction bottom lies at Z in the down spin, and is 92% Mn d. Its inverse masses along x, y and z are 0.04, 0.04 and 0.26 per electron mass.
The net moment's size is 25.00 μB for the 22 atoms, with Mn 4.27 to 4.37, Se 0.06 to 0.09 and Br 0.04 to 0.07 in the atoms' spheres.
The relaxation and the bands in r²SCAN+rVV10 took 5369 s on 16 CPU cores (AMD EPYC).

S16, an ordered state, has 22 atoms in the cell that was calculated.
Its relaxation, from the learned potential's structure, with the volume in Å³/atom, the pressure in GPa, the largest force in eV/Å and the energy in meV/atom above the last step's:
29.010 +0.05 0.082 +0.50
29.594 -0.47 0.083 +1.45
28.993 +0.05 0.016 0.00
Relaxed:
P1; a 4.140, b 7.304, c 22.095, α 87.3, β 84.6, γ 73.5
K 0.159 0.778 0.536
K 0.359 0.812 0.101
K 0.281 0.203 0.866
K 0.341 0.300 0.651
K 0.750 0.815 0.317
Mn 0.056 0.318 0.203
Mn 0.004 0.708 0.917
Mn 0.952 0.301 0.430
Mn 0.562 0.742 0.764
Mn 0.628 0.340 0.034
Se 0.972 0.873 0.814
Se 0.595 0.510 0.932
Se 0.055 0.431 0.090
Br 0.826 0.986 0.995
Br 0.566 0.044 0.456
Br 0.067 0.180 0.319
Br 0.568 0.844 0.651
Br 0.696 0.057 0.184
Br 0.337 0.551 0.407
Br 0.842 0.404 0.544
Br 0.420 0.563 0.231
Br 0.746 0.383 0.757
K has 5 to 8 Se/Br at 3.18–3.79 Å; Mn has 4 or 6 Se/Br at 2.50–2.80 Å.
By those neighbours, the K polyhedra share corners, edges and faces with one another and form a three-dimensional network; the Mn polyhedra share corners and edges with one another and form sheets. All the bonds between cations and anions together form a three-dimensional network.

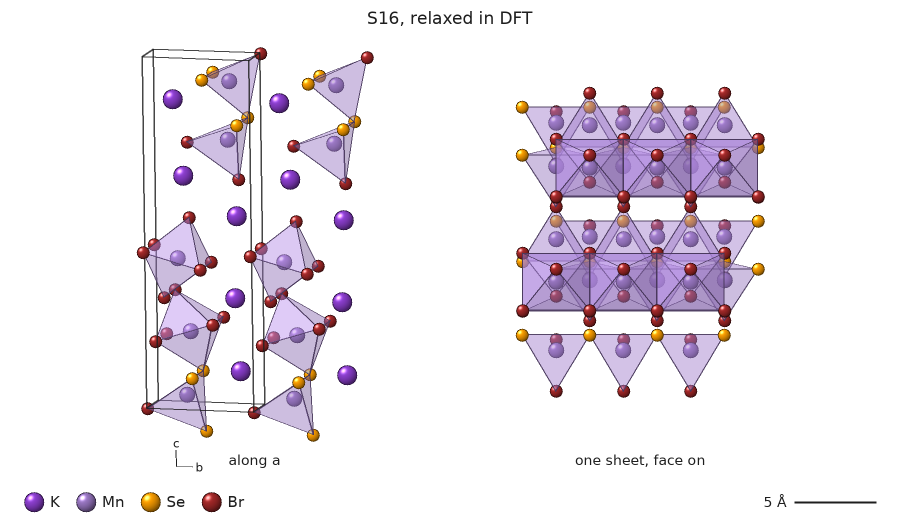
S16, relaxed in DFT, seen along a (left) and as one sheet, face on (right), with its conventional cell outlined. Polyhedra are drawn round Mn, and the bonds of K are left out.

S21, an ordered state, has 22 atoms in the cell that was calculated.
Its relaxation, from the learned potential's structure, with the volume in Å³/atom, the pressure in GPa, the largest force in eV/Å and the energy in meV/atom above the last step's:
30.008 +0.03 0.066 +0.51
30.612 -0.33 0.068 +1.23
29.956 +0.06 0.021 0.00
Relaxed:
P1; a 4.212, b 10.267, c 15.851, α 77.5, β 89.7, γ 80.2
K 0.612 0.592 0.676
K 0.732 0.334 0.229
K 0.809 0.093 0.022
K 0.855 0.072 0.728
K 0.540 0.756 0.346
Mn 0.177 0.691 0.107
Mn 0.111 0.483 0.936
Mn 0.280 0.260 0.529
Mn 0.540 0.770 0.882
Mn 0.928 0.950 0.499
Se 0.708 0.626 0.033
Se 0.069 0.705 0.811
Se 0.402 0.007 0.575
Br 0.230 0.335 0.669
Br 0.739 0.359 0.446
Br 0.908 0.022 0.338
Br 0.678 0.373 0.872
Br 0.138 0.560 0.263
Br 0.367 0.018 0.884
Br 0.345 0.896 0.145
Br 0.060 0.694 0.513
Br 0.247 0.297 0.081
K has 7 Se/Br at 3.12–3.80 Å; Mn has 4 or 5 Se/Br at 2.49–2.75 Å.
By those neighbours, the K polyhedra share corners, edges and faces with one another and form a three-dimensional network; the Mn polyhedra share corners and edges with one another and form chains. All the bonds between cations and anions together form a three-dimensional network.

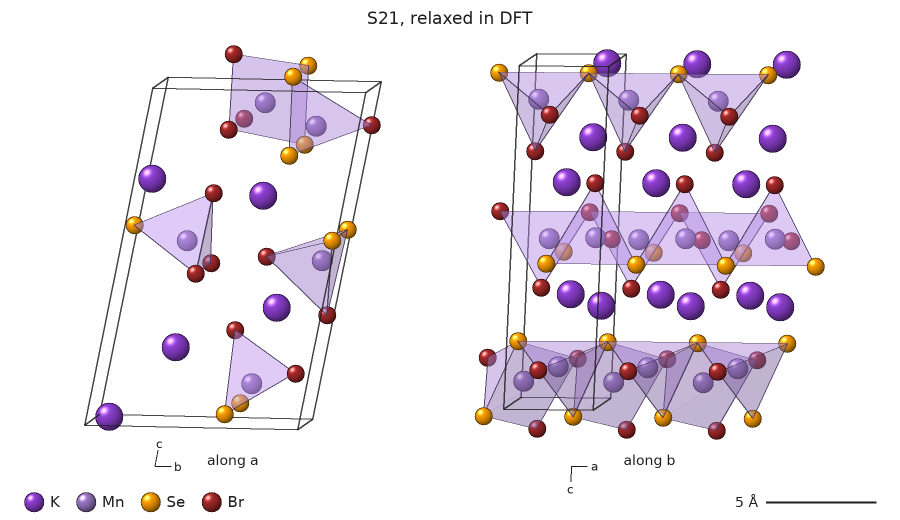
S21, relaxed in DFT, seen along a (left) and along b (right), with its conventional cell outlined. Polyhedra are drawn round Mn, and the bonds of K are left out.

S57, an ordered state, has 22 atoms in the cell that was calculated.
Its relaxation, from the learned potential's structure, with the volume in Å³/atom, the pressure in GPa, the largest force in eV/Å and the energy in meV/atom above the last step's:
29.883 +0.03 0.068 +0.57
29.289 +0.40 0.066 +1.06
29.789 +0.06 0.017 0.00
Relaxed:
P1; a 4.205, b 10.136, c 15.977, α 76.9, β 87.4, γ 81.2
K 0.628 0.617 0.669
K 0.694 0.310 0.237
K 0.769 0.100 0.022
K 0.859 0.097 0.732
K 0.606 0.760 0.335
Mn 0.170 0.690 0.108
Mn 0.097 0.493 0.933
Mn 0.310 0.271 0.532
Mn 0.541 0.782 0.879
Mn 0.004 0.973 0.499
Se 0.700 0.643 0.029
Se 0.078 0.717 0.808
Se 0.471 0.017 0.581
Br 0.241 0.358 0.667
Br 0.780 0.373 0.451
Br 0.181 0.066 0.347
Br 0.669 0.383 0.870
Br 0.146 0.549 0.260
Br 0.348 0.029 0.885
Br 0.251 0.905 0.153
Br 0.092 0.718 0.501
Br 0.209 0.308 0.078
K has 6 to 8 Se/Br at 3.11–3.93 Å (uncounted ones from 3.92); Mn has 4 or 5 Se/Br at 2.50–2.74 Å.
By those neighbours, the K polyhedra share corners, edges and faces with one another and form a three-dimensional network; the Mn polyhedra share corners and edges with one another and form chains. All the bonds between cations and anions together form a three-dimensional network.

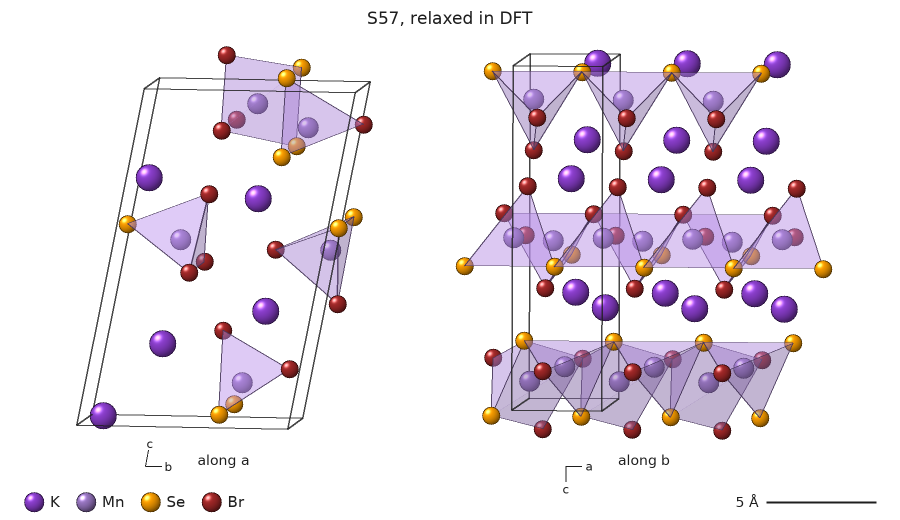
S57, relaxed in DFT, seen along a (left) and along b (right), with its conventional cell outlined. Polyhedra are drawn round Mn, and the bonds of K are left out.

S8, an ordered state, has 22 atoms in the cell that was calculated.
Relaxed:
Cm; a 21.521, b 4.201, c 15.906, α 90.0, β 114.5, γ 90.0
K 2a 0.492 0.500 0.340
K 2a 0.532 0.500 0.077
K 2a 0.733 0.500 0.563
K 2a 0.406 0.500 0.806
K 2a 0.273 0.000 0.288
Mn 2a 0.684 0.500 0.787
Mn 2a 0.422 0.500 0.555
Mn 2a 0.595 0.000 0.607
Mn 2a 0.345 0.000 0.068
Mn 2a 0.162 0.500 0.002
Se 2a 0.723 0.000 0.728
Se 2a 0.554 0.500 0.659
Se 2a 0.710 0.500 0.962
Br 2a 0.433 0.000 0.446
Br 2a 0.476 0.000 0.180
Br 2a 0.400 0.000 0.654
Br 2a 0.157 0.500 0.161
Br 2a 0.332 0.500 0.178
Br 2a 0.531 0.000 0.914
Br 2a 0.611 0.000 0.456
Br 2a 0.865 0.000 0.974
Br 2a 0.290 0.500 0.451
K has 6 or 7 Se/Br at 3.14–3.62 Å; Mn has 4 or 6 Se/Br at 2.54–2.82 Å.
By those neighbours, the K polyhedra share corners, edges and faces with one another and form a three-dimensional network; the Mn polyhedra share corners and edges with one another and form chains. All the bonds between cations and anions together form a three-dimensional network.
Volume 29.73 Å³/atom. Energy +6.9 meV/atom above DFT's lowest, where the learned potential had +2.3 above its own lowest of these.
On the final k-mesh, 6×3×2, the largest force is 0.022 eV/Å.
The gap is 1.59 eV, and the smallest direct one 1.86 eV.
The valence top lies at Γ in the up spin, and is 55% Se p, 40% Mn d and 3% Mn p. Its inverse masses along x, y and z are 0.02, 3.39 and 0.00 per electron mass.
The conduction bottom lies at Y_2 in the down spin, and is 93% Mn d. Its inverse masses along x, y and z are 0.03, 1.41 and 0.06 per electron mass.
The net moment's size is 25.00 μB for the 22 atoms, with Mn 4.30 to 4.39, Se 0.04 to 0.08 and Br 0.03 to 0.07 in the atoms' spheres.
The relaxation and the bands in r²SCAN+rVV10 took 7972 s on 16 CPU cores (Intel(R) Xeon(R) Processor @ 2.80GHz).

S80, an ordered state, has 22 atoms in the cell that was calculated.
Relaxed:
P1; a 4.187, b 10.273, c 16.072, α 79.2, β 82.6, γ 78.3
K 0.558 0.586 0.665
K 0.441 0.228 0.260
K 0.643 0.060 0.023
K 0.772 0.084 0.739
K 0.643 0.751 0.329
Mn 0.292 0.676 0.109
Mn 0.976 0.447 0.968
Mn 0.289 0.252 0.536
Mn 0.388 0.711 0.882
Mn 0.960 0.930 0.516
Se 0.836 0.680 0.015
Se 0.389 0.003 0.585
Se 0.516 0.453 0.881
Br 0.177 0.335 0.676
Br 0.782 0.349 0.454
Br 0.923 0.755 0.767
Br 0.998 0.015 0.359
Br 0.286 0.539 0.255
Br 0.253 0.973 0.888
Br 0.155 0.899 0.160
Br 0.090 0.682 0.505
Br 0.000 0.268 0.101
K has 5 to 8 Se/Br at 3.12–3.85 Å; Mn has 4 or 6 Se/Br at 2.50–2.97 Å.
By those neighbours, the K polyhedra share corners, edges and faces with one another and form a three-dimensional network; the Mn polyhedra share corners and edges with one another and form chains. All the bonds between cations and anions together form a three-dimensional network.
Volume 30.09 Å³/atom. Energy +8.2 meV/atom above DFT's lowest, where the learned potential had +8.3 above its own lowest of these.
On the final k-mesh, 6×3×2, the largest force is 0.028 eV/Å.
The gap is 1.34 eV, and the smallest direct one 1.72 eV.
The valence top lies at Y in the up spin, and is 50% Se p, 42% Mn d and 4% Mn p. Its inverse masses along x, y and z are 3.35, 0.04 and 0.01 per electron mass.
The conduction bottom lies at k = (0.333, 0.333, 0.500) in the calculated cell's axes in the down spin, and is 93% Mn d. Its inverse masses along x, y and z are 0.50, 0.01 and 0.01 per electron mass.
The net moment's size is 25.00 μB for the 22 atoms, with Mn 4.28 to 4.37, Se 0.06 to 0.10 and Br 0.02 to 0.06 in the atoms' spheres.
The relaxation and the bands in r²SCAN+rVV10 took 5479 s on 16 CPU cores (AMD EPYC).

S804, an ordered state, has 22 atoms in the cell that was calculated.
Relaxed:
P1; a 4.282, b 10.628, c 15.094, α 90.2, β 98.0, γ 101.5
K 0.908 0.520 0.601
K 0.190 0.419 0.255
K 0.923 0.115 0.022
K 0.735 0.076 0.688
K 0.446 0.879 0.306
Mn 0.782 0.762 0.090
Mn 0.533 0.435 0.924
Mn 0.161 0.174 0.446
Mn 0.222 0.809 0.919
Mn 0.520 0.822 0.533
Se 0.344 0.894 0.083
Se 0.657 0.674 0.925
Se 0.068 0.947 0.502
Br 0.301 0.283 0.617
Br 0.715 0.313 0.416
Br 0.042 0.107 0.270
Br 0.953 0.351 0.845
Br 0.796 0.651 0.234
Br 0.290 0.026 0.849
Br 0.378 0.616 0.445
Br 0.560 0.746 0.689
Br 0.562 0.342 0.076
K has 7 or 8 Se/Br at 3.24–3.75 Å; Mn has 4 or 5 Se/Br at 2.48–2.76 Å.
By those neighbours, the K polyhedra share corners, edges and faces with one another and form a three-dimensional network; the Mn polyhedra share corners and edges with one another and form chains. All the bonds between cations and anions together form a three-dimensional network.
Volume 30.28 Å³/atom. Energy +22.7 meV/atom above DFT's lowest, where the learned potential had +23.6 above its own lowest of these.
On the final k-mesh, 6×3×2, the largest force is 0.035 eV/Å.
The gap is 1.63 eV, and the smallest direct one 2.09 eV.
The valence top lies at Y in the up spin, and is 49% Se p, 43% Mn d and 4% Br p. Its inverse masses along x, y and z are -0.32, 0.23 and 0.55 per electron mass.
The conduction bottom lies at k = (-0.333, 0.333, 0.500) in the calculated cell's axes in the down spin, and is 93% Mn d. Its inverse masses along x, y and z are 0.66, 0.08 and 0.01 per electron mass.
The net moment's size is 25.00 μB for the 22 atoms, with Mn 4.27 to 4.35, Se 0.06 to 0.10 and Br 0.03 to 0.06 in the atoms' spheres.
The relaxation and the bands in r²SCAN+rVV10 took 10286 s on 16 CPU cores (Intel(R) Xeon(R) Processor).

S9, an ordered state, has 44 atoms in the cell that was calculated.
Relaxed:
Cm; a 21.556, b 4.219, c 30.283, α 90.0, β 107.8, γ 90.0
K 2a 0.354 0.500 0.830
K 2a 0.030 0.000 0.962
K 2a 0.977 0.000 0.717
K 2a 0.089 0.500 0.596
K 2a 0.161 0.000 0.857
K 2a 0.874 0.500 0.333
K 2a 0.050 0.500 0.461
K 2a 0.001 0.500 0.221
K 2a 0.046 0.000 0.098
K 2a 0.684 0.000 0.356
Mn 2a 0.815 0.000 0.607
Mn 2a 0.170 0.500 0.724
Mn 2a 0.315 0.000 0.696
Mn 2a 0.348 0.000 0.966
Mn 2a 0.220 0.000 0.486
Mn 2a 0.835 0.500 0.108
Mn 2a 0.693 0.500 0.223
Mn 2a 0.840 0.000 0.198
Mn 2a 0.872 0.000 0.475
Mn 2a 0.700 0.000 0.000
Se 2a 0.880 0.500 0.637
Se 2a 0.246 0.500 0.670
Se 2a 0.783 0.000 0.517
Se 2a 0.904 0.000 0.138
Se 2a 0.772 0.500 0.172
Se 2a 0.769 0.500 0.020
Br 2a 0.238 0.000 0.778
Br 2a 0.421 0.000 0.911
Br 2a 0.096 0.000 0.674
Br 2a 0.112 0.500 0.921
Br 2a 0.277 0.500 0.912
Br 2a 0.140 0.000 0.537
Br 2a 0.910 0.500 0.772
Br 2a 0.942 0.500 0.522
Br 2a 0.092 0.500 0.775
Br 2a 0.762 0.000 0.278
Br 2a 0.938 0.000 0.415
Br 2a 0.620 0.000 0.174
Br 2a 0.122 0.000 0.411
Br 2a 0.796 0.500 0.417
Br 2a 0.614 0.000 0.044
Br 2a 0.934 0.000 0.275
Br 2a 0.918 0.000 0.014
Br 2a 0.116 0.000 0.274
K has 6 or 7 Se/Br at 3.14–3.62 Å; Mn has 4 or 6 Se/Br at 2.53–2.91 Å.
By those neighbours, the K polyhedra share corners, edges and faces with one another and form a three-dimensional network; the Mn polyhedra share corners and edges with one another and form chains. All the bonds between cations and anions together form a three-dimensional network.
Volume 29.79 Å³/atom. Energy +6.6 meV/atom above DFT's lowest, where the learned potential had +2.4 above its own lowest of these.
On the final k-mesh, 6×2×1, the largest force is 0.020 eV/Å.
The gap is 1.51 eV, and the smallest direct one 1.82 eV.
The valence top lies at k = (0.000, 0.000, 0.000) in the calculated cell's axes in the up spin, and is 54% Se p, 41% Mn d and 3% Mn p. Its inverse masses along x, y and z are 0.03, 3.24 and 0.00 per electron mass.
The conduction bottom lies at k = (0.000, 0.500, 0.000) in the calculated cell's axes in the down spin, and is 93% Mn d. Its inverse masses along x, y and z are 0.01, 1.40 and -0.01 per electron mass.
The net moment's size is 50.00 μB for the 44 atoms, with Mn 4.29 to 4.39, Se 0.04 to 0.09 and Br 0.02 to 0.07 in the atoms' spheres.
The relaxation and the bands in r²SCAN+rVV10 took 24377 s on 16 CPU cores (Intel(R) Xeon(R) Processor).
